# Piezoelectricity, polarisation and second harmonics: YMnCNO3, polymorph S17

The nominal charges in YMnCNO3 are Y +3, Mn +2, C +4, N -3 and O -2.

## Strained cells

The point group 1 has no inversion centre, so a strain can polarise the crystal. The relaxed cell was strained in each of the six ways, in both senses, with the atoms held at their fractional places. Each cell gave its polarisation as a Berry phase, its stress and its forces, in r²SCAN+rVV10 with a Hubbard U of 3.85 eV on Mn in our DFT code, on a mesh of 8×4×2 k-points. Shears are engineering strains, and a positive stress is a tension. The phases are along the cell's three vectors, in cycles, and only their changes mean anything. For each cell our DFT code printed the axis, the mesh, and the electronic, ionic and total phases, and returned the stress in GPa, as xx, yy, zz, yz, xz and xy, and the forces in eV/Å:

```
strain xx +1%
b1 8×4×2 -0.04641574 105.13617471 105.08975897
b2 8×4×2 -0.03535137 104.44499038 104.40963901
b3 8×4×2 0.13249102 106.79538256 106.92787358
stress 2.0394 0.9840 0.8874 -0.0413 -0.0517 0.2173
C1 -0.00011 0.00746 0.02270
C2 0.05500 0.05907 -0.00888
C3 0.00623 0.00588 0.04171
C4 0.03877 0.03678 -0.00975
N1 -0.00740 -0.03614 -0.05194
N2 0.00570 0.04149 0.08918
N3 -0.00177 -0.03282 -0.07611
N4 0.01640 0.00553 0.01016
O1 0.10280 0.09690 0.10795
O2 0.07918 0.11226 -0.03930
O3 -0.22016 -0.24914 -0.03469
O4 -0.00131 -0.01988 0.08452
O5 0.00279 0.03480 -0.05382
O6 0.03620 0.01444 0.01896
O7 -0.15100 -0.16425 0.10755
O8 0.07571 0.08520 -0.00884
O9 0.06549 0.04960 -0.07011
O10 -0.00770 -0.04065 0.02137
O11 0.00501 0.01237 -0.10426
O12 0.02756 0.03005 0.03542
Mn1 -0.01482 -0.04038 -0.05036
Mn2 0.00474 -0.01994 -0.07947
Mn3 -0.03566 0.00252 0.01608
Mn4 -0.04654 0.00591 -0.01989
Y1 -0.01287 0.01532 -0.07235
Y2 -0.00748 -0.02312 0.09242
Y3 -0.00507 0.02822 -0.07572
Y4 -0.00970 -0.01753 0.10749

strain xx -1%
b1 8×4×2 -0.03953239 105.13617471 105.09664232
b2 8×4×2 -0.02919716 104.44499038 104.41579323
b3 8×4×2 0.13019390 106.79538256 106.92557646
stress -2.1684 -1.0232 -0.9492 0.0302 0.0522 -0.2252
C1 0.00002 -0.00748 -0.02195
C2 -0.06334 -0.06813 0.00692
C3 -0.00588 -0.00629 -0.04341
C4 -0.04533 -0.04397 0.01189
N1 0.00741 0.03938 0.05131
N2 -0.00619 -0.04463 -0.09543
N3 0.00167 0.03836 0.08020
N4 -0.01642 -0.00424 -0.01093
O1 -0.10219 -0.10042 -0.11016
O2 -0.07982 -0.11920 0.03938
O3 0.22829 0.26376 0.03609
O4 0.00093 0.02023 -0.09659
O5 -0.00264 -0.03663 0.06292
O6 -0.03571 -0.01615 -0.02024
O7 0.15506 0.17257 -0.11088
O8 -0.07408 -0.08620 0.00920
O9 -0.06441 -0.05146 0.07025
O10 0.00641 0.04361 -0.03035
O11 -0.00524 -0.01272 0.11623
O12 -0.02642 -0.03265 -0.04291
Mn1 0.01505 0.04306 0.05558
Mn2 -0.00559 0.02243 0.08824
Mn3 0.03556 -0.00342 -0.01513
Mn4 0.04587 -0.00428 0.02190
Y1 0.01377 -0.01819 0.08010
Y2 0.00810 0.02536 -0.10034
Y3 0.00498 -0.03123 0.08305
Y4 0.01009 0.01849 -0.11495

strain yy +1%
b1 8×4×2 -0.04536087 105.13617471 105.09081384
b2 8×4×2 -0.03351082 104.44499038 104.41147956
b3 8×4×2 0.13170506 106.79538256 106.92708762
stress 0.9754 2.2350 1.0176 0.0806 -0.0345 0.2591
C1 0.00066 -0.01608 0.01346
C2 0.05610 0.05692 0.03065
C3 0.00103 -0.00682 -0.00985
C4 0.04549 -0.04043 -0.14892
N1 -0.00238 0.04065 0.04396
N2 0.00140 -0.01819 -0.11344
N3 -0.00619 0.04744 -0.07309
N4 0.03127 0.00520 0.05833
O1 0.06822 0.09905 0.05768
O2 0.09428 0.04827 -0.06565
O3 -0.21651 -0.19417 -0.00753
O4 -0.01218 -0.03318 -0.03525
O5 0.00612 -0.04945 0.03734
O6 0.01003 0.03196 -0.01227
O7 -0.23773 -0.26556 0.03294
O8 0.18190 0.35274 0.19367
O9 0.01114 -0.03535 -0.06442
O10 -0.02198 -0.03609 -0.01509
O11 0.00000 0.00426 0.03804
O12 0.03028 0.01667 -0.02645
Mn1 0.00723 0.00088 0.04659
Mn2 -0.00923 0.06481 -0.03580
Mn3 -0.01304 -0.01337 0.03937
Mn4 -0.00836 0.00013 -0.03388
Y1 -0.00431 -0.05736 -0.03082
Y2 -0.00100 0.04223 0.08814
Y3 -0.00182 -0.08297 -0.04750
Y4 -0.01045 0.03779 0.03978

strain yy -1%
b1 8×4×2 -0.04059369 105.13617471 105.09558102
b2 8×4×2 -0.03103754 104.44499038 104.41395284
b3 8×4×2 0.13093009 106.79538256 106.92631265
stress -1.0322 -2.3833 -1.0749 -0.0751 0.0340 -0.2726
C1 -0.00087 0.01595 -0.01478
C2 -0.06265 -0.06234 -0.03231
C3 -0.00112 0.00635 0.00806
C4 -0.04926 0.04723 0.16592
N1 0.00209 -0.03806 -0.04114
N2 -0.00156 0.01786 0.11552
N3 0.00635 -0.05233 0.07724
N4 -0.03332 -0.00436 -0.05961
O1 -0.06958 -0.10121 -0.05917
O2 -0.09712 -0.04269 0.06636
O3 0.22770 0.19940 0.00692
O4 0.01287 0.04178 0.04329
O5 -0.00640 0.05483 -0.04932
O6 -0.00860 -0.03417 0.01530
O7 0.25365 0.27705 -0.03366
O8 -0.19403 -0.37264 -0.20835
O9 -0.00852 0.03825 0.06133
O10 0.02213 0.04323 0.02013
O11 0.00023 -0.01017 -0.04837
O12 -0.03034 -0.02171 0.02945
Mn1 -0.00871 -0.00342 -0.04872
Mn2 0.00963 -0.07691 0.03902
Mn3 0.01221 0.01163 -0.03749
Mn4 0.00663 -0.00022 0.03457
Y1 0.00491 0.06303 0.03739
Y2 0.00128 -0.04775 -0.09812
Y3 0.00119 0.09082 0.05580
Y4 0.01116 -0.03946 -0.04524

strain zz +1%
b1 8×4×2 -0.03632953 105.13617471 105.09984518
b2 8×4×2 -0.02877949 104.44499038 104.41621089
b3 8×4×2 0.13048636 106.79538256 106.92586892
stress 0.8862 1.0120 4.6681 0.5164 0.0290 0.1493
C1 0.00152 0.04674 0.09312
C2 -0.06252 -0.03947 -0.14263
C3 0.01124 -0.01025 0.00926
C4 -0.02843 -0.02339 0.05579
N1 -0.01770 0.32617 0.65529
N2 0.02027 -0.33625 -0.81207
N3 0.12604 0.04526 0.87254
N4 -0.13357 -0.03201 -0.94337
O1 0.14986 0.10108 0.54839
O2 0.05713 0.10445 -0.29839
O3 -0.12484 -0.12539 -0.00021
O4 0.00178 0.05437 0.04018
O5 -0.00303 0.01257 -0.06045
O6 0.01362 -0.00326 0.00552
O7 -0.12878 -0.08535 0.08531
O8 0.02875 0.17581 0.19812
O9 0.14806 -0.08094 -0.40743
O10 -0.01397 0.04041 0.02626
O11 -0.00306 -0.04103 -0.03989
O12 0.02875 0.00179 -0.01908
Mn1 -0.00275 -0.05259 0.01153
Mn2 -0.01114 -0.03228 -0.02335
Mn3 -0.00573 0.01636 0.10900
Mn4 -0.03210 0.05039 -0.00681
Y1 -0.00847 -0.07182 -0.06442
Y2 -0.01103 0.00578 0.01013
Y3 -0.00341 -0.03190 -0.03675
Y4 0.00350 -0.01527 0.13443

strain zz -1%
b1 8×4×2 -0.04967498 105.13617471 105.08649973
b2 8×4×2 -0.03574688 104.44499038 104.40924350
b3 8×4×2 0.13216476 106.79538256 106.92754732
stress -0.9503 -1.0806 -4.9463 -0.5602 -0.0346 -0.1578
C1 -0.00153 -0.05103 -0.09818
C2 0.08289 0.05805 0.15570
C3 -0.01136 0.01024 -0.01195
C4 0.03895 0.02234 -0.08483
N1 0.01906 -0.35491 -0.70398
N2 -0.02222 0.36645 0.86911
N3 -0.13938 -0.04793 -0.94990
N4 0.14712 0.03688 1.02355
O1 -0.16441 -0.11072 -0.59476
O2 -0.06548 -0.11665 0.32986
O3 0.12415 0.12688 -0.00305
O4 -0.00201 -0.05808 -0.04357
O5 0.00357 -0.01541 0.06337
O6 -0.01317 0.00319 -0.00354
O7 0.13272 0.08615 -0.08056
O8 -0.02984 -0.18490 -0.20390
O9 -0.16285 0.08890 0.44425
O10 0.01414 -0.04171 -0.02851
O11 0.00318 0.04259 0.04259
O12 -0.02935 -0.00106 0.01872
Mn1 0.00298 0.05426 -0.01358
Mn2 0.01145 0.03660 0.02021
Mn3 0.00536 -0.01665 -0.11090
Mn4 0.03262 -0.05129 0.00479
Y1 0.00978 0.07421 0.06081
Y2 0.01345 -0.00646 0.00124
Y3 0.00356 0.03478 0.03074
Y4 -0.00339 0.01524 -0.13373

strain yz +2%
b1 8×4×2 -0.03763079 105.13617471 105.09854392
b2 8×4×2 -0.03388538 104.44499038 104.41110500
b3 8×4×2 0.13413201 106.79538256 106.92951457
stress -0.0984 0.1079 1.0055 2.0060 0.3699 -0.0452
C1 0.00041 0.00083 0.02529
C2 0.02638 0.03993 -0.22412
C3 0.00996 -0.00553 -0.03291
C4 -0.19963 -0.36894 -0.04838
N1 -0.04382 0.12002 0.68168
N2 0.02854 -0.26207 -0.64236
N3 0.00766 -0.09236 0.09666
N4 0.01687 0.00930 -0.08137
O1 0.19305 0.18614 0.26648
O2 -0.17962 -0.14625 0.30322
O3 -0.03683 -0.05540 -0.24677
O4 0.00929 -0.05528 0.13450
O5 -0.00383 0.10322 -0.01211
O6 0.00795 -0.00386 -0.02085
O7 0.18169 0.13402 -0.20887
O8 0.10408 0.42528 0.40802
O9 -0.06113 -0.17285 -0.16305
O10 0.02385 -0.03504 0.06019
O11 0.00614 0.08555 -0.10626
O12 0.03366 -0.05011 -0.00947
Mn1 -0.02053 0.07205 -0.13463
Mn2 -0.00516 -0.02705 -0.06958
Mn3 -0.08854 0.09169 -0.02587
Mn4 -0.03593 -0.05349 0.08783
Y1 0.02535 -0.05484 -0.08001
Y2 0.00512 0.11218 0.02862
Y3 -0.00441 -0.04557 -0.04929
Y4 -0.00058 0.04840 0.06339

strain yz -2%
b1 8×4×2 -0.04825820 105.13617471 105.08791651
b2 8×4×2 -0.03076782 104.44499038 104.41422257
b3 8×4×2 0.12851638 106.79538256 106.92389894
stress 0.0451 -0.2035 -1.1461 -1.9989 -0.3656 0.0356
C1 -0.00051 -0.00046 -0.02828
C2 -0.01332 -0.02944 0.22110
C3 -0.00983 0.00368 0.03586
C4 0.20008 0.39340 0.07061
N1 0.04341 -0.13027 -0.70132
N2 -0.03049 0.26497 0.67940
N3 -0.00697 0.08986 -0.08068
N4 -0.02052 -0.01061 0.06858
O1 -0.20422 -0.19300 -0.27728
O2 0.16776 0.13846 -0.29341
O3 0.04672 0.05692 0.24684
O4 -0.00786 0.04997 -0.12400
O5 0.00415 -0.10576 0.00667
O6 -0.00750 0.00333 0.02412
O7 -0.16841 -0.13348 0.21031
O8 -0.11620 -0.45819 -0.43546
O9 0.05914 0.17833 0.16898
O10 -0.02085 0.03333 -0.05358
O11 -0.00568 -0.07993 0.09716
O12 -0.03717 0.05066 0.01692
Mn1 0.01892 -0.06730 0.12561
Mn2 0.00721 0.03088 0.06629
Mn3 0.08885 -0.09155 0.01306
Mn4 0.03681 0.05050 -0.08662
Y1 -0.02408 0.06803 0.08890
Y2 -0.00552 -0.11341 -0.03659
Y3 0.00456 0.05315 0.04745
Y4 0.00150 -0.05211 -0.07062

strain xz +2%
b1 8×4×2 -0.03765557 105.13617471 105.09851914
b2 8×4×2 -0.03040536 104.44499038 104.41458502
b3 8×4×2 0.13432396 106.79538256 106.92970652
stress -0.1733 -0.1009 0.0027 0.3636 1.8339 -0.0217
C1 0.01462 -0.00525 -0.01265
C2 0.02273 0.03274 -0.31513
C3 0.00588 0.01139 0.01665
C4 -0.01466 -0.17023 -0.16588
N1 -0.02814 -0.02498 -0.02653
N2 0.12283 0.02855 0.04699
N3 -0.06685 0.00209 0.26475
N4 0.00767 0.01411 -0.25628
O1 0.25828 0.16972 0.36973
O2 -0.14056 -0.19043 0.21007
O3 -0.08052 -0.02444 -0.22998
O4 0.18366 0.00414 -0.00363
O5 -0.12747 -0.02067 -0.01211
O6 0.05099 0.01847 0.03145
O7 0.22600 0.14913 -0.27026
O8 0.01765 0.13737 0.12220
O9 -0.17586 -0.06943 0.35161
O10 0.04044 0.02524 -0.04904
O11 -0.21844 0.00007 -0.01659
O12 0.06126 0.04368 0.04531
Mn1 -0.11929 -0.02852 -0.01514
Mn2 -0.14153 -0.00370 -0.00686
Mn3 0.02187 -0.11147 -0.02670
Mn4 -0.03120 -0.04272 -0.05863
Y1 -0.09407 0.03302 0.00880
Y2 0.15521 0.01981 -0.02296
Y3 -0.12161 -0.01113 0.00749
Y4 0.17110 0.01338 0.01333

strain xz -2%
b1 8×4×2 -0.04838538 105.13617471 105.08778933
b2 8×4×2 -0.03408600 104.44499038 104.41090439
b3 8×4×2 0.12831815 106.79538256 106.92370071
stress 0.0345 0.0362 -0.1238 -0.3718 -1.8246 0.0206
C1 -0.01464 0.00527 0.01106
C2 -0.01243 -0.01982 0.32191
C3 -0.00569 -0.01057 -0.02012
C4 0.01286 0.16711 0.15307
N1 0.02785 0.03343 0.03530
N2 -0.12295 -0.03427 -0.06270
N3 0.07267 0.00803 -0.25029
N4 -0.01410 -0.01263 0.25006
O1 -0.26623 -0.18611 -0.38812
O2 0.13456 0.17007 -0.20766
O3 0.08415 0.03542 0.23232
O4 -0.18412 -0.00591 -0.01073
O5 0.12832 0.01929 0.02370
O6 -0.05489 -0.02071 -0.03365
O7 -0.21818 -0.13825 0.25851
O8 -0.02117 -0.13928 -0.11694
O9 0.17012 0.06236 -0.33487
O10 -0.04132 -0.02358 0.03985
O11 0.21845 0.00057 0.03178
O12 -0.06249 -0.04454 -0.04736
Mn1 0.12265 0.03536 0.01772
Mn2 0.13909 0.00388 0.01963
Mn3 -0.01920 0.11041 0.02044
Mn4 0.03659 0.03952 0.06171
Y1 0.09617 -0.03293 0.01014
Y2 -0.15630 -0.01312 0.01117
Y3 0.12207 0.00415 0.00668
Y4 -0.17182 -0.01319 -0.03262

strain xy +2%
b1 8×4×2 -0.04682938 105.13617471 105.08934533
b2 8×4×2 -0.03550039 104.44499038 104.40948999
b3 8×4×2 0.13295703 106.79538256 106.92833959
stress 0.4180 0.4800 0.2856 -0.0470 -0.0194 1.8375
C1 0.00068 0.01258 0.01686
C2 0.18910 0.17077 0.04321
C3 -0.00381 0.00159 -0.00480
C4 0.14838 0.10406 -0.18180
N1 -0.04457 0.00644 -0.05907
N2 0.05767 0.00616 0.01072
N3 -0.06425 0.00309 0.01394
N4 0.01620 0.05735 0.03394
O1 0.17420 0.13060 0.14467
O2 0.23535 0.17678 -0.16523
O3 -0.54330 -0.48770 -0.03289
O4 -0.03397 -0.02280 0.00964
O5 0.05677 0.00694 0.00051
O6 0.03598 0.02213 0.00875
O7 -0.38308 -0.51193 0.16166
O8 0.18739 0.35212 0.11137
O9 0.06145 0.04778 -0.03441
O10 -0.08747 -0.04113 0.02628
O11 0.02424 0.00055 0.00210
O12 0.05549 0.05941 0.03788
Mn1 -0.07301 0.00438 -0.01537
Mn2 -0.03829 -0.01891 0.00864
Mn3 0.00675 -0.03669 -0.11277
Mn4 0.00145 -0.00885 -0.04178
Y1 0.04688 -0.01241 0.04308
Y2 -0.02749 0.00686 0.00106
Y3 0.03175 -0.01825 -0.00167
Y4 -0.03048 -0.01096 -0.02452

strain xy -2%
b1 8×4×2 -0.03903071 105.13617471 105.09714400
b2 8×4×2 -0.02890033 104.44499038 104.41609005
b3 8×4×2 0.12976831 106.79538256 106.92515087
stress -0.4671 -0.5839 -0.3286 0.0341 0.0238 -1.8705
C1 -0.00050 -0.01113 -0.01626
C2 -0.22317 -0.20254 -0.04827
C3 0.00351 -0.00151 0.00155
C4 -0.17337 -0.12763 0.20144
N1 0.04558 0.00337 0.06234
N2 -0.05799 -0.00819 -0.01444
N3 0.06405 0.00408 -0.00919
N4 -0.01966 -0.05808 -0.03904
O1 -0.17931 -0.13748 -0.15013
O2 -0.24042 -0.18490 0.17183
O3 0.58651 0.52654 0.03783
O4 0.03360 0.02695 -0.01445
O5 -0.05643 -0.01170 0.00181
O6 -0.03483 -0.02350 -0.00895
O7 0.41200 0.54856 -0.17528
O8 -0.19047 -0.36764 -0.11778
O9 -0.06159 -0.04824 0.03098
O10 0.08678 0.04399 -0.02650
O11 -0.02430 -0.00501 0.00321
O12 -0.05738 -0.05643 -0.03686
Mn1 0.07338 -0.00987 0.01738
Mn2 0.03746 0.02343 -0.00813
Mn3 -0.00113 0.03557 0.11494
Mn4 -0.00238 0.01541 0.04217
Y1 -0.04629 0.00464 -0.04647
Y2 0.02780 -0.00231 -0.00272
Y3 -0.03233 0.01160 0.00095
Y4 0.03086 0.01199 0.02800
```

A change of one cycle is a polarisation of one electron's charge times that vector over the volume. For the strain zz the phases change by 0.01335, 0.00697, -0.00168 over 2%. Multiplying by the unstrained vectors, dividing by 342.99 Å³ and by the strain, and taking 1 e/Å² as 16.022 C/m² gives 0.138, 0.098, -0.056 C/m² along x, y and z. Here and below a 3×6 matrix has the polarisation along x, y and z as rows and the strains xx, yy, zz, yz, xz and xy as columns. With the atoms held, and averaged over the symmetry, the piezoelectric tensor e in C/m² is:

```
-0.080  -0.049   0.138   0.040   0.055  -0.044
-0.081  -0.033   0.098  -0.005   0.050  -0.041
 0.077   0.026  -0.056   0.094   0.100   0.053
```

Real atoms don't stay put. The strain's forces on them, Λ, shift them by Φ⁻¹Λ, where Φ is the force constants, and the Born charges turn those shifts into a polarisation. The shifts, in Å for a strain of 1, are the following for one atom of each site, along x, y and z:

| Site | xx | yy | zz | yz | xz | xy |
| --- | --- | --- | --- | --- | --- | --- |
| C1 | -0.59 0.19 0.14 | 0.07 1.30 -1.30 | -0.55 0.03 -0.62 | -0.55 -0.30 -0.43 | 0.02 -0.02 -0.10 | -0.93 -0.10 -0.13 |
| C2 | -0.06 0.17 0.01 | -1.14 1.64 1.13 | 0.08 0.65 1.33 | -0.20 0.45 0.39 | 0.58 -0.08 -0.06 | 0.26 -0.13 0.15 |
| C3 | 0.16 -0.41 -0.46 | 0.86 -0.86 -0.66 | 0.03 0.42 -0.31 | 0.74 -0.95 -0.33 | 0.07 -0.16 -0.24 | -0.55 0.46 0.12 |
| C4 | 1.15 -0.14 0.82 | 0.85 -0.37 0.79 | 0.27 -0.15 -0.57 | 1.30 -0.33 0.97 | 1.29 0.04 0.84 | 0.58 0.26 0.18 |
| N1 | -0.12 0.47 0.05 | 0.26 0.58 -0.94 | -0.03 1.08 -0.05 | -0.03 -0.70 0.23 | -0.79 0.16 -0.20 | -0.94 -0.08 -0.13 |
| N2 | -1.09 -0.01 0.34 | -0.08 2.49 -1.89 | -1.10 -1.37 -1.12 | -1.05 0.12 -0.98 | 0.68 -0.14 -0.02 | -0.96 -0.16 -0.08 |
| N3 | 0.22 -0.77 -0.50 | -0.34 -0.76 -0.64 | 0.55 0.74 0.71 | -0.54 -1.14 -0.06 | -1.84 -0.70 0.17 | -0.77 -0.12 0.18 |
| N4 | 0.15 -0.22 -0.45 | 2.11 -0.80 -0.79 | -0.58 0.11 -1.24 | 1.96 -0.75 -0.54 | 1.87 0.22 -0.65 | -0.42 1.08 0.09 |
| O1 | 0.09 1.11 -0.17 | -1.29 3.38 0.70 | 0.30 0.96 2.03 | -0.03 0.50 0.67 | 1.31 -0.10 0.19 | 0.59 -0.07 0.12 |
| O2 | 0.05 0.11 -0.12 | -0.66 0.27 0.50 | -0.03 0.05 0.08 | -0.64 0.75 0.87 | 0.23 -0.47 0.13 | 0.62 0.04 0.15 |
| O3 | -0.05 -0.69 0.16 | -1.38 0.96 1.92 | -0.12 0.63 1.48 | 0.06 0.09 -0.24 | 0.10 0.37 -0.25 | -0.40 -0.34 0.15 |
| O4 | -0.15 -0.46 0.46 | -0.63 -1.25 -1.12 | 0.06 0.47 0.93 | -0.84 0.41 -0.09 | -0.37 -0.39 -0.12 | -0.27 0.16 0.14 |
| O5 | 0.31 1.00 -0.30 | 0.50 0.02 1.01 | 0.46 -0.14 -0.21 | 0.80 0.42 0.56 | 0.05 0.80 0.23 | 0.45 -0.25 0.01 |
| O6 | 0.81 -0.45 0.16 | -0.67 -0.61 -0.31 | 0.49 -0.19 -0.51 | -0.90 0.17 -0.04 | -0.84 -0.39 0.20 | 0.57 0.28 0.15 |
| O7 | 0.66 -0.02 1.37 | -0.78 -0.60 -1.06 | -0.48 0.25 -0.70 | 1.01 -0.71 -1.07 | 1.09 -0.40 -1.09 | 0.20 -0.10 0.35 |
| O8 | 1.52 0.29 0.18 | 2.80 -1.62 2.94 | -0.44 0.46 -0.46 | 1.91 -1.64 3.54 | 1.40 -1.03 2.86 | 1.08 0.55 0.08 |
| O9 | 1.13 -0.61 0.77 | 0.30 0.95 0.43 | 1.65 -1.15 -0.92 | 0.86 1.20 0.56 | 1.16 1.50 1.13 | 0.45 0.31 0.17 |
| O10 | -0.05 0.87 -0.21 | 0.45 -0.21 -0.39 | 0.21 0.31 1.12 | 0.81 0.93 -0.46 | 0.27 0.82 -0.62 | -0.32 -0.35 0.19 |
| O11 | -0.08 -0.39 -0.93 | -0.68 -0.95 1.49 | -0.04 -0.07 -0.42 | -0.93 0.09 0.07 | -1.45 -0.61 -0.23 | 0.18 0.12 0.04 |
| O12 | 1.15 1.26 1.26 | 0.81 1.00 -1.36 | 0.88 1.07 -1.13 | 0.89 0.34 -0.13 | 0.21 0.26 0.42 | 0.70 0.20 -0.33 |
| Mn1 | -1.27 -1.12 -0.93 | 0.09 -0.39 -0.22 | -1.18 -1.18 -0.52 | -1.20 0.41 -1.26 | -0.54 -0.56 -0.24 | -1.72 -0.13 -0.38 |
| Mn2 | 0.96 0.15 -0.88 | 0.73 -0.08 -1.37 | 0.75 -1.19 -1.44 | 0.81 -0.96 -1.05 | -1.02 0.59 -0.11 | 0.26 -0.52 -0.40 |
| Mn3 | -2.99 0.12 -0.33 | 0.07 -0.01 -0.35 | -0.44 -0.66 0.44 | -1.63 0.71 -1.23 | 0.36 0.42 -0.78 | 0.90 -0.18 -0.69 |
| Mn4 | -1.74 -0.49 -0.54 | -1.88 -1.48 -0.15 | -1.48 0.27 -0.24 | -2.54 -0.72 -0.11 | -2.60 -1.13 -0.86 | 0.23 -0.29 -0.51 |
| Y1 | -0.17 0.71 -0.30 | 0.48 -0.59 0.50 | 0.26 -1.20 0.99 | 0.72 -0.15 -0.12 | -0.77 1.23 -0.57 | 0.09 -0.47 0.07 |
| Y2 | -0.18 -0.90 0.32 | -0.77 -1.11 1.14 | -0.10 -0.04 0.40 | -0.89 0.81 0.13 | -0.39 -0.22 -0.35 | 0.07 0.22 0.04 |
| Y3 | -0.11 -0.22 -0.55 | -0.57 -1.47 -0.37 | 0.04 0.02 0.35 | -0.74 -0.19 -0.26 | -1.27 -0.68 0.05 | -0.15 -0.13 0.25 |
| Y4 | 0.28 0.47 0.67 | 0.48 0.59 0.36 | 0.55 -0.16 0.58 | 0.83 1.12 0.41 | 1.20 0.69 0.25 | 0.20 -0.27 0.04 |

They add this to e, in C/m²:

```
-0.764  -0.175  -0.409  -0.541  -0.542  -0.080
-0.238  -0.506  -0.708   0.055   0.002  -0.270
-0.388   0.140   0.289  -0.513  -0.463  -0.223
```

So the whole tensor is:

```
-0.844  -0.224  -0.271  -0.500  -0.488  -0.124
-0.319  -0.540  -0.610   0.050   0.052  -0.310
-0.311   0.166   0.232  -0.419  -0.363  -0.170
```

Its largest entry has a size of 0.84 ± 0.01 C/m². Worked out again, it changes by 0.010 with every frequency raised by 0.19%, as the tests moved the first frozen mode, with its noise added in quadrature.

The same shifts lower the elastic constants by ΛᵀΦ⁻¹Λ/V, from a mean of 307.3 GPa for C₁₁, C₂₂ and C₃₃ with the atoms held to 164.9. At zero field, in GPa, they are:

```
142.5   80.1   72.1  -16.3   -9.6   -5.0
 80.1  146.4   79.8   -8.0   -6.0   -3.5
 72.1   79.8  205.8    5.5   -5.8    2.4
-16.3   -8.0    5.5   31.4   -6.3   -4.4
 -9.6   -6.0   -5.8   -6.3   27.4   -6.3
 -5.0   -3.5    2.4   -4.4   -6.3   52.1
```

The response to a stress is d = e C⁻¹, in pC/N:

```
-14.34    1.27    3.28  -31.36  -31.38  -10.25
  0.11   -2.90   -1.83    0.28   -0.43   -6.09
 -9.96    1.87    4.00  -24.70  -23.23   -9.16
```

Over all directions, the largest longitudinal coefficient, the charge on two faces for a force across them, is 34.5 ± 1.9 pC/N, along (-0.77, -0.34, -0.55). Worked out again, it changes by 1.82 with every frequency raised by 0.19%, as the tests moved the first frozen mode, with its noise added in quadrature. The strained cells' mesh, cutoff and step weren't tested, and aren't in these error bars. In Kelvin's form, which doubles the shear constants, the lowest eigenvalue of the elastic constants is 33.3 GPa.

The log of the vibrations tells of the spins and the U.

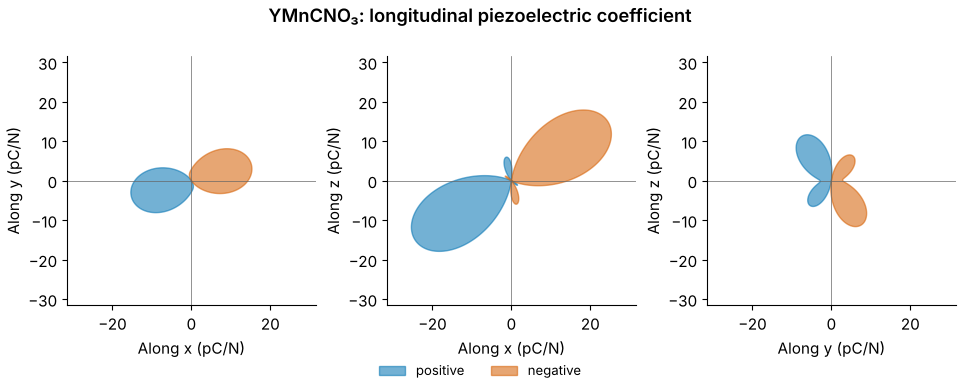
The longitudinal piezoelectric coefficient of polymorph S17 of YMnCNO3 in the three Cartesian planes. The distance from the centre is its size along that direction, and the colour its sign. A plane that looks empty has almost none.

## Polarisation

The point group 1 is polar. A polarisation has a meaning only against a non-polar reference, and the nearest centrosymmetric arrangement that was found in this cell needs an atom to move by 1.95 Å, so none is given.

## Second harmonics

The second-harmonic coefficients weren't calculated in these runs, since third-order perturbation theory was used only without spin.

The error bars are numerical, and rounded up. They leave out the functional's own error, which is usually the larger, and all effects of temperature.

These are this log's own runs. The modes and the unstrained crystal's tensors are from those of the earlier logs, whose wall times name their builds.

```
Our DFT code, r²SCAN+rVV10+U with spin, the stress and forces of a strained cell: 28 atoms (P1 at rest), 8×4×2 k-points, 500 eV, 28 s (median of 12 runs) on one NVIDIA H100 GPU
```

## Limits

All values are at 0 K, for a single domain.
